# Adsorption of small molecules: Fe2CN2O, polymorph S8

The nominal charges in Fe2CN2O are Fe +2, C +4, N -3 and O -2.

## Set-up

The slabs are cut from polymorph S8, as DFT relaxed it. Its indices are those of the surface energies.

The adsorption energy is E = E_both − E_slab − E_molecule, which is negative where the molecule binds. It bears on how the crystal takes to air, and on its use as a sensor or a catalyst.

The face is (001), on its best cut. It is the upper side of the (001) slab, whose other side differs and isn't searched. It is in a slab of 384 atoms whose surface cell is 12.30 by 12.53 Å at 119.3°, with one molecule in it. The sites are searched in PET-MAD, an open machine-learned potential trained on r²SCAN, with the D3 dispersion correction added. D3 alone treats Fe as Cu. In each try the molecule is turned at random, lowered at a random place until it touches, and relaxed together with 0 of the slab's atoms. Those over 4 Å under the top are held. So are the magnetic atoms and their nearest neighbours, out to 1.15 times each one's shortest distance, where PET-OMat had relaxed them, since PET-MAD has no spin. Any binding to them is therefore unsure, in either direction. Water is also started split, as OH and H. A molecule counts as split if its own bonds have changed. After each try the molecule is taken away and the face relaxed again. If that lies over 0.05 eV under the clean face, the molecule has also set off a change of the face, and E_slab is the changed face's energy. A try doesn't count if it gains over 6 eV, if it only swaps an H with the slab, or if the molecule or a piece of it ends over 4.5 Å from the slab.

## The search

PET-MAD returned −3176.7400 eV for the clean slab, and the following for the molecules alone.

| Molecule | Energy (eV) | Bonds (Å) |
| --- | --- | --- |
| H₂O | −15.3019 | O–H 0.96, O–H 0.96 |
| CO₂ | −24.7570 | C–O 1.16, C–O 1.16 |
| CO | −16.0395 | O–C 1.13 |
| NH₃ | −20.7768 | N–H 1.01, N–H 1.01, N–H 1.01 |

### H₂O

The contacts are the shortest distance from each of the molecule's elements to the slab, and name the molecule's atom first. The height is its mean above the face's outermost atom.

| Started | Ended | Energy (eV) | E_slab (eV) | Adsorption energy (eV) | Its bonds (Å) | Closest contacts (Å) | Height (Å) | Face's largest move (Å) | Counts |
| --- | --- | --- | --- | --- | --- | --- | --- | --- | --- |
| whole | whole | −3193.8081 | −3176.7400 | −1.766 | O–H 0.96, O–H 1.04 | H–O 1.51, O–Fe 1.94 | 0.93 | 0.00 | yes |
| whole | whole | −3193.8077 | −3176.7400 | −1.766 | O–H 0.96, O–H 1.04 | H–O 1.50, O–Fe 1.94 | 0.93 | 0.00 | yes |
| whole | whole | −3193.3873 | −3176.7400 | −1.345 | O–H 0.97, O–H 0.97 | O–Fe 1.98, H–O 2.39 | 1.25 | 0.00 | yes |
| whole | whole | −3193.3771 | −3176.7400 | −1.335 | O–H 0.97, O–H 0.97 | O–Fe 1.98, H–O 2.35 | 1.27 | 0.00 | yes |
| whole | whole | −3193.3766 | −3176.7400 | −1.335 | O–H 0.97, O–H 0.97 | O–Fe 1.98, H–O 2.38 | 1.25 | 0.00 | yes |
| whole | whole | −3193.3759 | −3176.7400 | −1.334 | O–H 0.97, O–H 0.97 | O–Fe 1.98, H–O 2.39 | 1.27 | 0.00 | yes |
| split | split | −3193.3721 | −3176.7400 | −1.330 | O–H 0.97 | H–Fe 1.47, O–Fe 1.72 | 1.39 | 0.00 | yes |
| split | split | −3193.3483 | −3176.7400 | −1.306 | O–H 0.97 | H–O 0.96, O–Fe 1.73 | 1.11 | 0.00 | yes |
| split | split | −3193.3223 | −3176.7400 | −1.280 | O–H 0.96 | H–O 0.96, O–Fe 1.75 | 1.25 | 0.00 | yes |
| split | split | −3193.3220 | −3176.7400 | −1.280 | O–H 0.97 | H–Fe 1.47, O–Fe 1.72 | 1.60 | 0.00 | yes |
| split | split | −3193.3100 | −3176.7400 | −1.268 | O–H 0.97 | H–O 0.96, O–Fe 1.72 | 0.92 | 0.00 | yes |
| split | split | −3193.2419 | −3176.7400 | −1.200 | O–H 0.98 | H–Fe 1.49, O–Fe 1.73 | 1.51 | 0.00 | yes, though still falling |
| whole | whole | −3193.1379 | −3176.7400 | −1.096 | O–H 0.96, O–H 0.96 | O–Fe 1.97, H–Fe 2.57 | 2.03 | 0.00 | yes |
| split | split | −3192.8061 | −3176.7400 | −0.764 | O–H 0.96 | H–Fe 1.47, O–Fe 1.73 | 1.50 | 0.00 | yes |

### CO₂

| Started | Ended | Energy (eV) | E_slab (eV) | Adsorption energy (eV) | Its bonds (Å) | Closest contacts (Å) | Height (Å) | Face's largest move (Å) | Counts |
| --- | --- | --- | --- | --- | --- | --- | --- | --- | --- |
| whole | whole | −3202.6171 | −3176.7400 | −1.120 | C–O 1.16, C–O 1.17 | O–Fe 1.97, C–O 2.51 | 1.40 | 0.00 | yes |
| whole | whole | −3202.6170 | −3176.7400 | −1.120 | C–O 1.16, C–O 1.17 | O–Fe 1.98, C–O 2.51 | 1.40 | 0.00 | yes |
| whole | whole | −3202.4570 | −3176.7400 | −0.960 | C–O 1.15, C–O 1.17 | O–Fe 2.04, C–O 2.89 | 1.53 | 0.00 | yes |
| whole | whole | −3202.4372 | −3176.7400 | −0.940 | C–O 1.15, C–O 1.17 | O–Fe 2.05, C–O 2.87 | 1.52 | 0.00 | yes |
| whole | whole | −3202.4358 | −3176.7400 | −0.939 | C–O 1.15, C–O 1.17 | O–Fe 2.04, C–O 2.85 | 1.53 | 0.00 | yes |
| whole | whole | −3202.4338 | −3176.7400 | −0.937 | C–O 1.15, C–O 1.18 | O–Fe 2.04, C–O 2.85 | 1.61 | 0.00 | yes |
| whole | whole | −3202.3544 | −3176.7400 | −0.857 | C–O 1.15, C–O 1.16 | O–Fe 1.97, C–Fe 3.12 | 2.46 | 0.00 | yes |

### CO

| Started | Ended | Energy (eV) | E_slab (eV) | Adsorption energy (eV) | Its bonds (Å) | Closest contacts (Å) | Height (Å) | Face's largest move (Å) | Counts |
| --- | --- | --- | --- | --- | --- | --- | --- | --- | --- |
| whole | whole | −3195.2254 | −3176.7400 | −2.446 | O–C 1.15 | C–Fe 1.73, O–Fe 2.88 | 1.75 | 0.00 | yes |
| whole | whole | −3195.2252 | −3176.7400 | −2.446 | O–C 1.15 | C–Fe 1.73, O–Fe 2.88 | 1.75 | 0.00 | yes |
| whole | whole | −3195.2251 | −3176.7400 | −2.446 | O–C 1.15 | C–Fe 1.73, O–Fe 2.88 | 1.75 | 0.00 | yes |
| whole | whole | −3195.2246 | −3176.7400 | −2.445 | O–C 1.15 | C–Fe 1.73, O–Fe 2.88 | 1.78 | 0.00 | yes |
| whole | whole | −3193.5687 | −3176.7400 | −0.789 | O–C 1.15 | O–Fe 1.89, C–O 2.71 | 1.44 | 0.00 | yes |
| whole | whole | −3193.4076 | −3176.7400 | −0.628 | O–C 1.15 | O–Fe 1.90, C–Fe 3.04 | 2.01 | 0.00 | yes |
| whole | whole | −3193.1326 | −3176.7400 | −0.353 | O–C 1.14 | O–Fe 2.22, C–Fe 2.79 | 1.76 | 0.00 | yes, though still falling |

### NH₃

| Started | Ended | Energy (eV) | E_slab (eV) | Adsorption energy (eV) | Its bonds (Å) | Closest contacts (Å) | Height (Å) | Face's largest move (Å) | Counts |
| --- | --- | --- | --- | --- | --- | --- | --- | --- | --- |
| whole | whole | −3199.5839 | −3176.7400 | −2.067 | N–H 1.01, N–H 1.01, N–H 1.04 | H–O 1.76, N–Fe 1.94 | 1.36 | 0.00 | yes |
| whole | whole | −3199.3127 | −3176.7400 | −1.796 | N–H 1.01, N–H 1.02, N–H 1.02 | N–Fe 1.96, H–Fe 2.47 | 1.72 | 0.00 | yes |
| whole | whole | −3199.2996 | −3176.7400 | −1.783 | N–H 1.01, N–H 1.01, N–H 1.02 | N–Fe 1.96, H–Fe 2.46 | 1.72 | 0.00 | yes |
| whole | whole | −3199.2928 | −3176.7400 | −1.776 | N–H 1.01, N–H 1.01, N–H 1.02 | N–Fe 1.96, H–Fe 2.44 | 1.75 | 0.00 | yes |
| whole | whole | −3199.2884 | −3176.7400 | −1.772 | N–H 1.01, N–H 1.01, N–H 1.02 | N–Fe 1.96, H–Fe 2.45 | 1.81 | 0.00 | yes |
| whole | whole | −3199.1421 | −3176.7400 | −1.625 | N–H 1.01, N–H 1.01, N–H 1.02 | N–Fe 1.95, H–Fe 2.49 | 2.21 | 0.00 | yes |
| whole | whole | −3197.6901 | −3176.7400 | −0.173 | N–H 1.01, N–H 1.02, N–H 1.02 | H–O 2.52, N–O 3.18 | 1.78 | 0.00 | yes, though still falling |

For the most strongly bound try, CO, E = −3195.2254 − (−3176.7400) − (−16.0395) = −2.446 eV. The whole search took 28 minutes on a machine with 60 CPU cores.

## Result

| Molecule | PET-MAD (eV) | Closest contacts (Å) |
| --- | --- | --- |
| CO | −2.45 | C–Fe 1.73, O–Fe 2.88 |
| NH₃ | −2.07 | H–O 1.76, N–Fe 1.94 |
| H₂O | −1.77 | H–O 1.51, O–Fe 1.94 |
| H₂O, split | −1.33 | H–Fe 1.47, O–Fe 1.72 |
| CO₂ | −1.12 | O–Fe 1.97, C–O 2.51 |

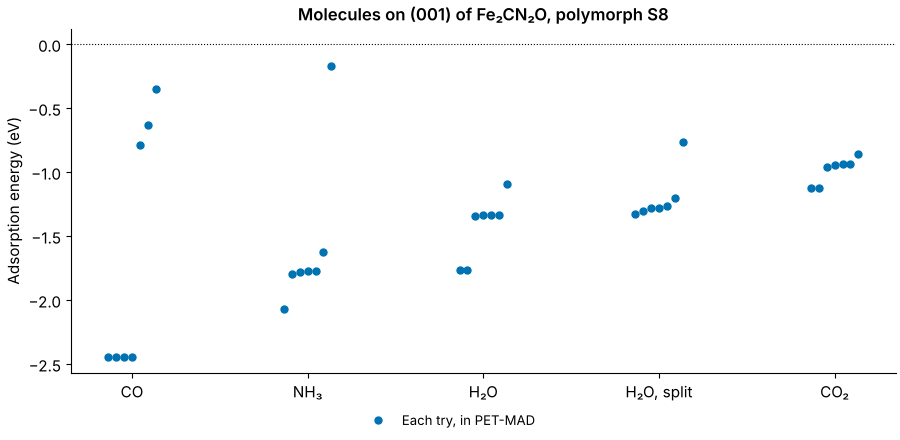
The adsorption energy at the end of each try that counts. Below zero the molecule is bound.

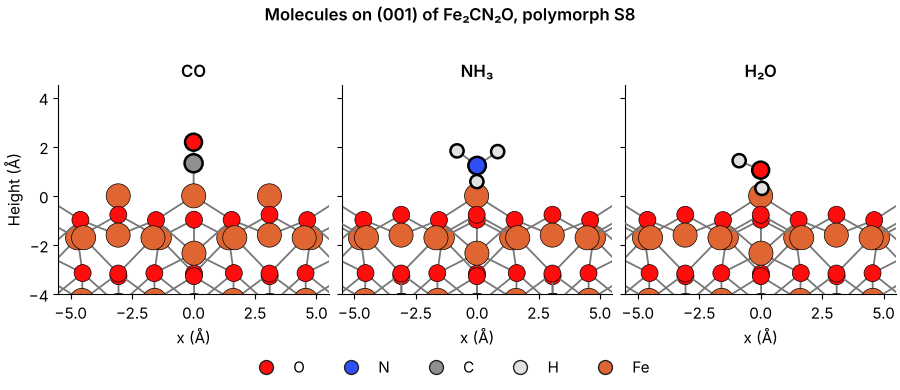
The geometries of the most strongly bound molecules in PET-MAD, seen along y, with a slice of the slab 7.2 Å deep. The molecule's atoms have heavy outlines and are drawn in front, and heights are from the face's outermost atom, which can lie outside the slice.

## Limits

These are static energies at 0 K for one molecule in each cell, with no zero-point energy or entropy. No barrier to splitting was calculated, and a search from random starts can miss the lowest site. Molecules with a spin, such as O₂, were left out, as PET-MAD has none. CO₂ was only started straight, and its lowest try stayed nearly so. Bent and bonded to the face, it might bind far more strongly. No try has a value in DFT, so these have no error bar.

## Warnings and later runs

These are from the report's output for this calculation, and apply here too.

PET-MAD usually overbinds CO₂. On other faces, DFT bound it more weakly in 95% of 257 checks, by a median of 0.15 eV, or 28%.
